# Isotope shifts of the vibrations: SrCuHg3Au2I12, polymorph S455

The nominal charges in SrCuHg3Au2I12 are Sr +2, Cu +2, Hg +2, Au +1 and I -1.

The modes are from r²SCAN+rVV10, in our DFT code. The log of the vibrations tells of the occupations.

Changing an isotope changes the masses and leaves the force constants alone, so the shifts show which atoms each line belongs to. The dynamical matrix was built again from the force constants that were calculated for the vibrations at Γ, with each of the elements below in turn given another mass, and modes were paired by the overlap of their eigenvectors. A star marks a pair whose squared overlap is under 0.7, where the new mass mixes neighbouring modes and the shift means little. The masses are physical constants.

| Element | Usual mass (amu) | Substituted mass (amu) |
| --- | --- | --- |
| Cu | 63.546 | 64.928 |
| Sr | 87.620 | 85.909 |

| cm⁻¹ | Symmetry | Cu's share (%), and shift with ⁶⁵Cu (cm⁻¹) | Sr's share (%), and shift with ⁸⁶Sr (cm⁻¹) |
| --- | --- | --- | --- |
| 12.2 | A | 0, 0.00 | 1, 0.00 |
| 13.9 | A | 2, 0.00 | 1, 0.00 |
| 16.1 | A | 1, 0.00 | 0, 0.00 |
| 17.3 | A | 0, 0.00 | 2, 0.00 |
| 17.5 | A | 2, 0.00 | 1, 0.00 |
| 20.9 | A | 0, 0.00 | 0, 0.00 |
| 24.7 | A | 1, 0.00 | 5, 0.01 |
| 25.3 | A | 2, -0.01 | 3, 0.01 |
| 26.3 | A | 4, -0.01 | 12, 0.03 |
| 28.0 | A | 0, 0.00 | 3, 0.01 |
| 29.7 | A | 2, -0.01 | 1, 0.00 |
| 30.7 | A | 0, 0.00 | 2, 0.01 |
| 34.0 | A | 3, -0.01 | 2, 0.01 |
| 35.7 | A | 1, -0.01 | 2, 0.01 |
| 38.2 | A | 1, 0.00 | 0, 0.00 |
| 39.5 | A | 1, 0.00 | 2, 0.01 |
| 40.9 | A | 7, -0.03 | 1, 0.01 |
| 41.6 | A | 5, -0.02 | 2, 0.01 |
| 45.1 | A | 0, 0.00 | 4, 0.02 |
| 46.1 | A | 2, -0.01 | 5, 0.02 |
| 47.9 | A | 3, -0.01 | 3, 0.01 |
| 50.5 | A | 2, -0.01 | 3, 0.01 |
| 52.3 | A | 6, -0.04 | 8, 0.04 |
| 54.6 | A | 2, -0.01 | 0, 0.00 |
| 55.5 | A | 1, -0.01 | 1, 0.00 |
| 57.2 | A | 11, -0.07 | 2, 0.01 |
| 57.8 | A | 1, 0.00 | 0, 0.00 |
| 59.4 | A | 19, -0.12 | 0, 0.00 |
| 60.7 | A | 5, -0.03 | 4, 0.02 |
| 64.6 | A | 1, -0.01 | 1, 0.01 |
| 66.3 | A | 1, -0.01 | 0, 0.00 |
| 67.9 | A | 2, -0.01 | 2, 0.01 |
| 77.4 | A | 4, -0.04 | 0, 0.00 |
| 80.6 | A | 1, 0.00 | 2, 0.01 |
| 81.9 | A | 0, 0.00 | 1, 0.00 |
| 88.7 | A | 16, -0.16 | 1, 0.01 |
| 95.7 | A | 11, -0.11 | 1, 0.01 |
| 100.0 | A | 3, -0.03 | 54, 0.53 |
| 106.5 | A | 22, -0.25 | 6, 0.07 |
| 112.5 | A | 3, -0.03 | 3, 0.03 |
| 113.8 | A | 0, 0.00 | 74, 0.84 |
| 119.9 | A | 0, 0.00 | 2, 0.02 |
| 123.9 | A | 1, -0.01 | 1, 0.01 |
| 125.7 | A | 0, -0.01 | 1, 0.01 |
| 130.3 | A | 0, 0.00 | 0, 0.00 |
| 137.8 | A | 2, -0.03 | 8, 0.09 |
| 141.4 | A | 2, -0.03 | 59, 0.85 |
| 162.0 | A | 1, -0.03 | 0, 0.00 |
| 164.4 | A | 62, -1.07 | 1, 0.02 |
| 171.5 | A | 30, -0.58 | 1, 0.03 |
| 173.6 | A | 2, -0.03 | 0, 0.01 |
| 179.9 | A | 0, 0.00 | 0, 0.00 |
| 186.8 | A | 44, -0.86 | 1, 0.01 |
| 188.8 | A | 0, -0.01 | 0, 0.00 |

For a small change of mass, or a mode that the element dominates, and unless the mode mixes with a near one of its own symmetry, a shift is close to ω[√(1 − s(1 − m/m′)) − 1], where m and m′ are the two masses and s is the element's share of the kinetic energy. That is exact for a diatomic molecule, and for any mode to first order in the change of mass. For the mode at 164 cm⁻¹ (A) with ⁶⁵Cu that is 164.4 × [√(1 − 0.618 × 0.0213) − 1] = -1.08 cm⁻¹, against -1.07 from the whole matrix. The shifts are harmonic, and leave out the change of volume and the disorder of a mixture of isotopes.

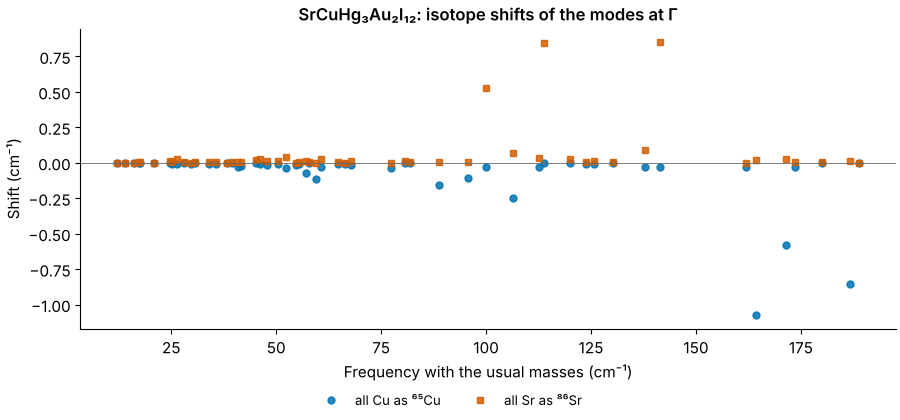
How far each real mode at Γ of polymorph S455 of SrCuHg3Au2I12 moves when all atoms of one element are given another isotope's mass.
